# Thermoelectric transport: Cs3MgZnNiF9, polymorph F2

The bands are VASP's, in r²SCAN, with a Hubbard U where the polymorph has one.

The nominal charges in Cs3MgZnNiF9 are Cs +1, Mg +2, Zn +2, Ni +2 and F -1.

## Thermoelectric transport in Cs3MgZnNiF9 (F2)

The values are those of one ordering, F2-1, which stands for 92% of the polymorph at 300 K. The other orderings are left out, and so is the scattering by disorder. The bands, and any rates of scattering, are those of the calculation of the carriers.

### From the bands alone

The Seebeck coefficient S is the mean entropy that a carrier takes with it, over its charge. It depends on how the time between collisions changes with energy, and not on its size, so with few carriers, all of one kind, the bands nearly settle it. Rigid bands are filled to each doping. Two simple models show how much it hangs on the scattering: one time for all carriers, and a rate in proportion to the density of states, as sound waves give. σ/τ is the conductivity for each second of that one time. A mean S is tr(σS)/tr σ, in which each direction counts by its conductivity, so off-diagonal terms can put it outside the three entries shown. The second model's rate can turn the sign of S, which is that model's doing and no prediction. Where heat excites about as many carriers as the doping gives, electrons and holes cancel in S, which then hangs on the gap and on the ratio of their times.

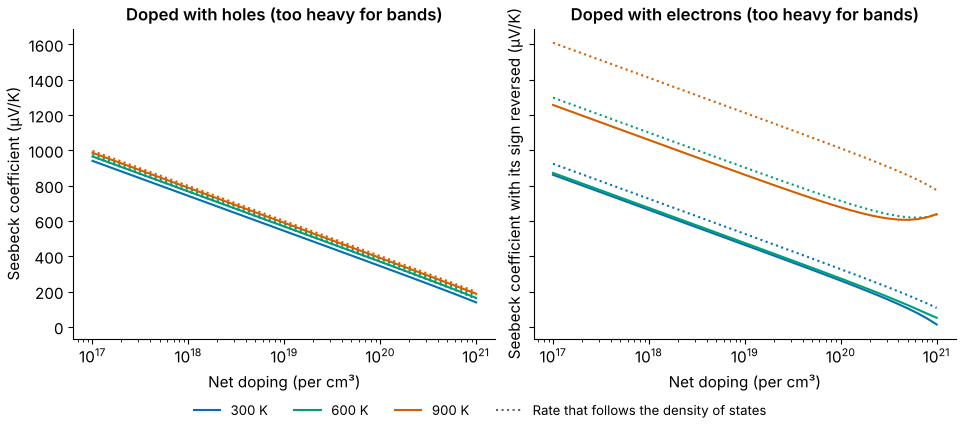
The Seebeck coefficient of Cs3MgZnNiF9 (F2) from its bands alone, for grains side by side. Solid lines give every carrier the same time between collisions, and dotted ones a rate of scattering in proportion to the density of states. Where the carriers are too heavy for bands, the values are only formal.

With holes, which are too heavy for band transport, so that these are formal values, BoltzTraP2's sums give the following, with S in μV/K:

| T (K) | Net doping per cm³ | Fermi level into the band (eV) | S xx | S yy | S zz | Mean S | Mean S in the second model | σ/τ (S/(m s)) |
| --- | --- | --- | --- | --- | --- | --- | --- | --- |
| 300 | 10¹⁷ | −0.261 | +910 | +956 | +948 | +940 | +965 | 1.52×10¹² |
| 300 | 3×10¹⁷ | −0.233 | +815 | +861 | +853 | +845 | +871 | 4.55×10¹² |
| 300 | 10¹⁸ | −0.202 | +711 | +758 | +750 | +742 | +767 | 1.52×10¹³ |
| 300 | 3×10¹⁸ | −0.173 | +616 | +663 | +655 | +647 | +672 | 4.55×10¹³ |
| 300 | 10¹⁹ | −0.142 | +513 | +559 | +551 | +543 | +569 | 1.52×10¹⁴ |
| 300 | 3×10¹⁹ | −0.114 | +418 | +464 | +456 | +448 | +474 | 4.53×10¹⁴ |
| 300 | 10²⁰ | −0.082 | +313 | +360 | +352 | +344 | +369 | 1.49×10¹⁵ |
| 300 | 3×10²⁰ | −0.052 | +216 | +263 | +256 | +248 | +272 | 4.31×10¹⁵ |
| 300 | 10²¹ | −0.015 | +104 | +152 | +146 | +138 | +160 | 1.26×10¹⁶ |
| 600 | 10¹⁷ | −0.544 | +952 | +971 | +967 | +965 | +978 | 8.33×10¹¹ |
| 600 | 3×10¹⁷ | −0.487 | +857 | +876 | +873 | +870 | +884 | 2.50×10¹² |
| 600 | 10¹⁸ | −0.425 | +754 | +773 | +769 | +766 | +780 | 8.33×10¹² |
| 600 | 3×10¹⁸ | −0.368 | +659 | +678 | +674 | +672 | +685 | 2.50×10¹³ |
| 600 | 10¹⁹ | −0.306 | +555 | +574 | +570 | +568 | +582 | 8.32×10¹³ |
| 600 | 3×10¹⁹ | −0.249 | +460 | +479 | +476 | +473 | +487 | 2.49×10¹⁴ |
| 600 | 10²⁰ | −0.186 | +356 | +375 | +371 | +369 | +382 | 8.21×10¹⁴ |
| 600 | 3×10²⁰ | −0.127 | +261 | +278 | +275 | +273 | +286 | 2.39×10¹⁵ |
| 600 | 10²¹ | −0.058 | +154 | +168 | +165 | +163 | +176 | 7.14×10¹⁵ |
| 900 | 10¹⁷ | −0.837 | +988 | +987 | +984 | +986 | +997 | 5.55×10¹¹ |
| 900 | 3×10¹⁷ | −0.752 | +893 | +893 | +889 | +891 | +902 | 1.67×10¹² |
| 900 | 10¹⁸ | −0.658 | +789 | +789 | +785 | +787 | +798 | 5.55×10¹² |
| 900 | 3×10¹⁸ | −0.573 | +695 | +694 | +691 | +692 | +703 | 1.66×10¹³ |
| 900 | 10¹⁹ | −0.480 | +591 | +591 | +587 | +589 | +600 | 5.54×10¹³ |
| 900 | 3×10¹⁹ | −0.394 | +496 | +496 | +492 | +494 | +505 | 1.66×10¹⁴ |
| 900 | 10²⁰ | −0.300 | +393 | +392 | +388 | +390 | +401 | 5.48×10¹⁴ |
| 900 | 3×10²⁰ | −0.213 | +298 | +296 | +292 | +294 | +305 | 1.60×10¹⁵ |
| 900 | 10²¹ | −0.112 | +194 | +188 | +184 | +187 | +198 | 4.87×10¹⁵ |

With four different tenths of the k-points left out of the fit, the mean S at 300 K and 10¹⁹ holes per cm³ is +544.9, +542.7, +542.9 and +543.1.

With electrons, which are too heavy for band transport, so that these are formal values, BoltzTraP2's sums give the following, with S in μV/K:

| T (K) | Net doping per cm³ | Fermi level into the band (eV) | S xx | S yy | S zz | Mean S | Mean S in the second model | σ/τ (S/(m s)) |
| --- | --- | --- | --- | --- | --- | --- | --- | --- |
| 300 | 10¹⁷ | −0.255 | −863 | −860 | −860 | −861 | −924 | 2.97×10¹¹ |
| 300 | 3×10¹⁷ | −0.227 | −768 | −766 | −765 | −766 | −829 | 8.91×10¹¹ |
| 300 | 10¹⁸ | −0.196 | −664 | −662 | −662 | −662 | −725 | 2.97×10¹² |
| 300 | 3×10¹⁸ | −0.167 | −570 | −567 | −567 | −568 | −630 | 8.90×10¹² |
| 300 | 10¹⁹ | −0.136 | −466 | −463 | −463 | −464 | −527 | 2.96×10¹³ |
| 300 | 3×10¹⁹ | −0.107 | −370 | −368 | −367 | −368 | −431 | 8.79×10¹³ |
| 300 | 10²⁰ | −0.075 | −263 | −261 | −261 | −261 | −326 | 2.83×10¹⁴ |
| 300 | 3×10²⁰ | −0.044 | −160 | −157 | −157 | −158 | −227 | 7.68×10¹⁴ |
| 300 | 10²¹ | −0.001 | −15 | −13 | −13 | −13 | −108 | 1.61×10¹⁵ |
| 600 | 10¹⁷ | −0.513 | −873 | −874 | −870 | −872 | −1298 | 1.51×10¹¹ |
| 600 | 3×10¹⁷ | −0.456 | −778 | −779 | −775 | −777 | −1203 | 4.53×10¹¹ |
| 600 | 10¹⁸ | −0.394 | −674 | −675 | −671 | −673 | −1100 | 1.51×10¹² |
| 600 | 3×10¹⁸ | −0.337 | −580 | −581 | −577 | −579 | −1005 | 4.52×10¹² |
| 600 | 10¹⁹ | −0.275 | −476 | −477 | −473 | −475 | −902 | 1.50×10¹³ |
| 600 | 3×10¹⁹ | −0.218 | −381 | −382 | −377 | −379 | −809 | 4.47×10¹³ |
| 600 | 10²⁰ | −0.154 | −275 | −276 | −271 | −273 | −713 | 1.44×10¹⁴ |
| 600 | 3×10²⁰ | −0.092 | −174 | −176 | −170 | −173 | −640 | 3.92×10¹⁴ |
| 600 | 10²¹ | −0.005 | −53 | −59 | −46 | −51 | −635 | 8.33×10¹⁴ |
| 900 | 10¹⁷ | −0.772 | −1252 | −1297 | −1230 | −1257 | −1609 | 1.92×10¹¹ |
| 900 | 3×10¹⁷ | −0.686 | −1158 | −1202 | −1135 | −1162 | −1514 | 5.77×10¹¹ |
| 900 | 10¹⁸ | −0.593 | −1054 | −1099 | −1031 | −1058 | −1410 | 1.92×10¹² |
| 900 | 3×10¹⁸ | −0.508 | −960 | −1004 | −937 | −964 | −1316 | 5.77×10¹² |
| 900 | 10¹⁹ | −0.414 | −857 | −902 | −834 | −861 | −1212 | 1.92×10¹³ |
| 900 | 3×10¹⁹ | −0.328 | −765 | −810 | −743 | −770 | −1117 | 5.76×10¹³ |
| 900 | 10²⁰ | −0.232 | −672 | −717 | −650 | −677 | −1011 | 1.92×10¹⁴ |
| 900 | 3×10²⁰ | −0.139 | −609 | −654 | −588 | −615 | −910 | 5.80×10¹⁴ |
| 900 | 10²¹ | −0.010 | −631 | −667 | −620 | −638 | −774 | 2.25×10¹⁵ |

With four different tenths of the k-points left out of the fit, the mean S at 300 K and 10¹⁹ electrons per cm³ is −463.7, −463.6, −463.7 and −463.7.

### Limits

The error bar on a Seebeck coefficient from the bands alone is its largest change when a tenth of the k-points is left out of the fit. That covers the sampling alone, and not the functional or the model. U − J is 2.6 eV on Ni d, as fixed by matching HSE06's moment in this compound. The moments were started parallel, as in the lowest of the calculated orders, and the cell ended with 8.0 μB. That state is kept at every temperature. That parts the two spins' edges by 198 meV for holes and 542 meV for electrons. Once heat disorders the moments both spins would count alike, which can double a band's effective density of states and add up to (k/e) ln 2 to the size of its Seebeck coefficient. Any open shell's filling is the one in which the run settled, and wasn't compared with others. No power factor is given. Moments that heat has disordered would scatter the carriers and change their bands, which this calculation leaves out. The holes are so heavy that they may hop, and the Seebeck coefficient of a band then doesn't apply. The electrons are so heavy that they may hop, and the Seebeck coefficient of a band then doesn't apply. The bands are taken as rigid, and as they are at 0 K. Whether the crystal can be doped so far, or survives these temperatures, isn't decided here.
